# The orderings of MnV3Pd2F21 on framework F2

The nominal charges in MnV3Pd2F21 are Mn +2, V +5, Pd +2 and F -1. This lists ways in which its elements can be arranged on one framework, each relaxed, atoms and cell together. These energies come from a learned interatomic potential, not from DFT, and are for static structures at zero pressure.

Framework F2 was taken from state S43. In its cell of 54 atoms, Mn and Pd share sites, which gives 15 arrangements. With the shared sites taken as alike it has space group P-1, and 2 symmetry operations map the cell on itself. Symmetry leaves 15 distinct ones, and all were relaxed.

The mean cell, in Å and degrees: a 7.147, b 7.241, c 15.636, α 85.2, β 80.2, γ 87.2
Its other atoms, in fractional coordinates:
V 0.865 0.592 0.262
V 0.132 0.424 0.737
V 0.229 0.950 0.232
V 0.768 0.068 0.766
V 0.496 0.506 0.999
V 0.499 0.011 0.499
F 0.664 0.862 0.775
F 0.900 0.045 0.664
F 0.035 0.030 0.186
F 0.400 0.809 0.269
F 0.656 0.121 0.874
F 0.595 0.201 0.727
F 0.339 0.153 0.224
F 0.102 0.967 0.335
F 0.038 0.249 0.034
F 0.921 0.757 0.532
F 0.745 0.440 0.541
F 0.723 0.024 0.048
F 0.270 0.989 0.947
F 0.256 0.582 0.457
F 0.079 0.265 0.466
F 0.953 0.761 0.964
F 0.568 0.756 0.965
F 0.243 0.938 0.536
F 0.424 0.256 0.032
F 0.756 0.084 0.463
F 0.545 0.948 0.603
F 0.461 0.483 0.894
F 0.531 0.530 0.104
F 0.454 0.074 0.395
F 0.141 0.387 0.845
F 0.847 0.617 0.156
F 0.090 0.449 0.627
F 0.909 0.575 0.373
F 0.572 0.766 0.468
F 0.235 0.579 0.030
F 0.428 0.256 0.530
F 0.757 0.433 0.967
F 0.997 0.392 0.250
F 0.961 0.991 0.815
F 0.337 0.896 0.123
F 0.886 0.310 0.762
F 0.997 0.621 0.753
F 0.220 0.212 0.718
F 0.105 0.705 0.234
F 0.653 0.487 0.298
F 0.344 0.530 0.707
F 0.774 0.805 0.279
The shared sites:
1 0.000 0.511 0.499
2 0.496 0.006 0.998
3 0.995 0.009 0.994
4 0.505 0.509 0.494
5 0.000 0.011 0.499
6 0.996 0.505 0.999

Each line gives the elements on the shared sites in that order, the space group before relaxing if it isn't P1, the number of arrangements that symmetry makes the same as this one, the relaxed volume in Å³/atom, and the energy in meV per atom above the lowest state of MnV3Pd2F21 that the search found. 

Pd Pd Pd Mn Mn Pd, ×1, 14.54, +29.9
Pd Mn Pd Mn Pd Pd, P-1, ×1, 14.93, +23.4
Pd Mn Pd Pd Mn Pd, P-1, ×1, 14.30, +17.8
Pd Mn Pd Pd Pd Mn, P-1, ×1, 14.47, +6.8
Mn Pd Mn Pd Pd Pd, P-1, ×1, 14.77, +25.7
Pd Pd Pd Mn Pd Mn, ×1, 14.27, +31.7
Pd Pd Pd Pd Mn Mn, P-1, ×1, 14.32, +32.5
Pd Mn Mn Pd Pd Pd, P-1, ×1, 14.74, +24.5
Pd Pd Mn Mn Pd Pd, ×1, 15.05, +43.3
Mn Pd Pd Pd Pd Mn, P-1, ×1, 14.29, +12.7
Pd Pd Mn Pd Mn Pd, ×1, 14.51, +40.0
Mn Pd Pd Pd Mn Pd, P-1, ×1, 14.32, +17.0
Mn Pd Pd Mn Pd Pd, P-1, ×1, 14.93, +23.3
Pd Pd Mn Pd Pd Mn, ×1, 14.46, +19.4
Mn Mn Pd Pd Pd Pd, P-1, ×1, 14.65, +4.4

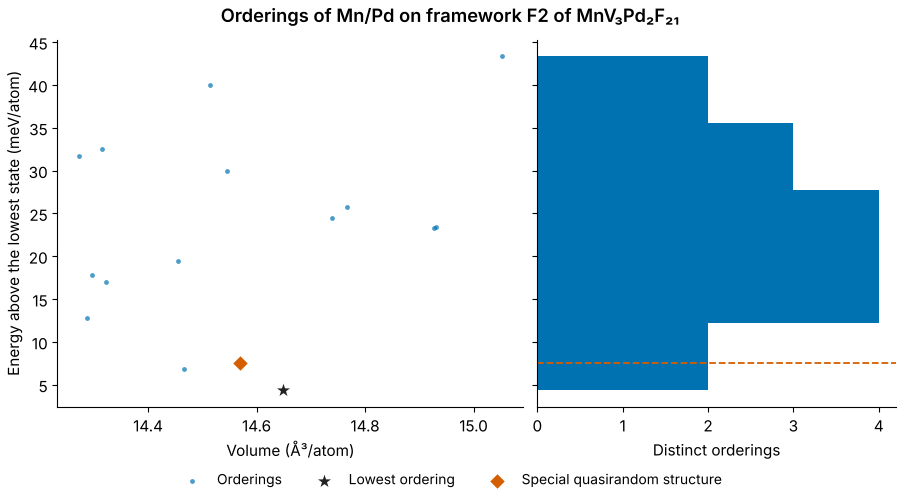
The 15 distinct orderings of Mn/Pd in the 54-atom cell of framework F2 lie from +4.4 to +43.3 meV/atom once relaxed. The special quasirandom structure lies at +7.6. The mean over all arrangements is +23.5.
